# Powder patterns and thermal motion: Hg3Bi5Cl28, polymorph S370

DFT here is VASP in r²SCAN+rVV10.

The nominal charges in Hg3Bi5Cl28 are Hg +1, Bi +5 and Cl -1.

The phonons here are calculated in the learned interatomic potential that was used for the structure search.

A powder pattern is how a laboratory would recognise the phase. The lines' places follow from the cell by Bragg's law, λ = 2d sin θ, and their strengths from the structure factor F = Σ f·exp(−2π² g·U·g)·exp(2πi g·r), summed over the atoms. Here g is the reciprocal vector of length 1/d, r an atom's place, U its tensor of mean square displacements, and f its scattering strength. For X-rays f starts at the atomic number and falls with sin θ/λ, and for neutrons it's a fixed length, which doesn't grow with the atomic number. Both come from standard tables for neutral, natural atoms. The wavelength is set to λ = 1.5406 Å (copper Kα₁) throughout.

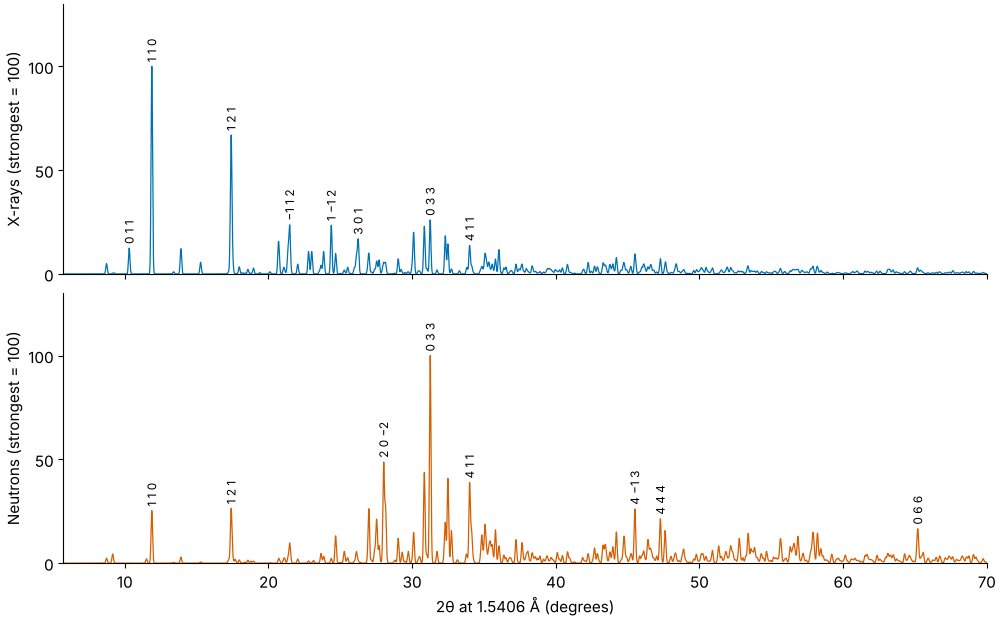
The calculated powder pattern of S370, for X-rays (top) and neutrons (bottom). Lines are given a full width of 0.12°, and some strong peaks are labelled, in the conventional cell of S370, by the reflection that adds the most at their top.

## Polymorph S370

DFT's static cell, in P1, has a = 10.412, b = 10.430 and c = 10.541 Å, with α = 66.0°, β = 75.0° and γ = 79.1°. The thermal strain comes from the learned potential's phonons in twelve strained cells. To first order it is the elastic compliance times Σ E·γ/V, where E is a mode's energy with its zero-point part, γ its Grüneisen tensor and V the volume. At 300 K that gives 1.31%, 2.05% and 1.04% along a, b and c. The cell then has a = 10.551, b = 10.644 and c = 10.651 Å, with α = 66.0°, β = 75.1° and γ = 77.9°, which is 4.3% larger in volume. The fractional coordinates are left as DFT's.

### Thermal motion

An atom of mass m has U = Σ E·e·e*/(m·ω²), averaged over the mesh's wave vectors and summed over the branches, where E is a mode's energy with its zero-point part and e the atom's part of its eigenvector. These come from the learned potential's harmonic phonons, on a mesh of 8×8×8. A finite mesh misses a little of the longest waves' motion. At 300 K the distinct sites have the following, in Å², with B = 8π²U for the mean.

| Element and Wyckoff letter | x | y | z | Least U | Middle | Greatest | Mean U | B |
| --- | --- | --- | --- | --- | --- | --- | --- | --- |
| Cl a | 0.1637 | 0.9880 | 0.6836 | 0.0270 | 0.0320 | 0.0736 | 0.0442 | 3.49 |
| Cl a | 0.5307 | 0.3166 | 0.0182 | 0.0292 | 0.0458 | 0.0666 | 0.0472 | 3.73 |
| Cl a | 0.3151 | 0.2402 | 0.7303 | 0.0321 | 0.0409 | 0.0635 | 0.0455 | 3.59 |
| Cl a | 0.4867 | 0.2295 | 0.3999 | 0.0265 | 0.0368 | 0.1056 | 0.0563 | 4.45 |
| Cl a | 0.2679 | 0.0854 | 0.3077 | 0.0268 | 0.0296 | 0.0393 | 0.0319 | 2.52 |
| Cl a | 0.8222 | 0.0452 | 0.9781 | 0.0405 | 0.0504 | 0.0543 | 0.0484 | 3.82 |
| Cl a | 0.8887 | 0.2200 | 0.8174 | 0.0436 | 0.0644 | 0.0912 | 0.0664 | 5.24 |
| Cl a | 0.9587 | 0.2294 | 0.4436 | 0.0257 | 0.0402 | 0.0505 | 0.0388 | 3.07 |
| Cl a | 0.2940 | 0.6027 | 0.7870 | 0.0287 | 0.0379 | 0.0656 | 0.0441 | 3.48 |
| Cl a | 0.0360 | 0.4582 | 0.5781 | 0.0253 | 0.0324 | 0.0491 | 0.0356 | 2.81 |
| Cl a | 0.1977 | 0.4699 | 0.2109 | 0.0308 | 0.0340 | 0.0390 | 0.0346 | 2.73 |
| Cl a | 0.0829 | 0.3090 | 0.0088 | 0.0330 | 0.0515 | 0.0589 | 0.0478 | 3.77 |
| Cl a | 0.5637 | 0.3732 | 0.6293 | 0.0428 | 0.0612 | 0.0779 | 0.0606 | 4.79 |
| Cl a | 0.7176 | 0.4931 | 0.5233 | 0.0347 | 0.0424 | 0.0682 | 0.0484 | 3.82 |
| Cl a | 0.7367 | 0.4681 | 0.1736 | 0.0310 | 0.0327 | 0.0484 | 0.0374 | 2.95 |
| Cl a | 0.0275 | 0.8256 | 0.5331 | 0.0285 | 0.0364 | 0.0556 | 0.0402 | 3.17 |
| Cl a | 0.6930 | 0.7981 | 0.2154 | 0.0299 | 0.0319 | 0.0532 | 0.0383 | 3.03 |
| Cl a | 0.9738 | 0.7130 | 0.9437 | 0.0290 | 0.0341 | 0.0655 | 0.0429 | 3.38 |
| Cl a | 0.7821 | 0.5797 | 0.8035 | 0.0234 | 0.0337 | 0.0727 | 0.0433 | 3.42 |
| Cl a | 0.2975 | 0.7353 | 0.2811 | 0.0420 | 0.0588 | 0.0955 | 0.0654 | 5.16 |
| Cl a | 0.3948 | 0.5769 | 0.4214 | 0.0467 | 0.0537 | 0.0913 | 0.0639 | 5.05 |
| Cl a | 0.4628 | 0.6796 | 0.9671 | 0.0253 | 0.0392 | 0.0795 | 0.0480 | 3.79 |
| Cl a | 0.7911 | 0.0506 | 0.3185 | 0.0294 | 0.0334 | 0.0440 | 0.0356 | 2.81 |
| Cl a | 0.4997 | 0.0002 | 0.9935 | 0.0247 | 0.0540 | 0.0583 | 0.0457 | 3.61 |
| Cl a | 0.7082 | 0.9497 | 0.6972 | 0.0263 | 0.0309 | 0.0662 | 0.0411 | 3.25 |
| Cl a | 0.5012 | 0.8563 | 0.5222 | 0.0327 | 0.0377 | 0.0729 | 0.0478 | 3.77 |
| Cl a | 0.9160 | 0.7005 | 0.3060 | 0.0288 | 0.0348 | 0.0538 | 0.0391 | 3.09 |
| Cl a | 0.1664 | 0.9292 | 0.0420 | 0.0387 | 0.0411 | 0.0805 | 0.0534 | 4.22 |
| Hg a | 0.3088 | 0.3199 | 0.0033 | 0.0342 | 0.0403 | 0.0689 | 0.0478 | 3.77 |
| Hg a | 0.9712 | 0.4648 | 0.1834 | 0.0286 | 0.0432 | 0.0696 | 0.0471 | 3.72 |
| Hg a | 0.1564 | 0.5431 | 0.6829 | 0.0252 | 0.0420 | 0.0459 | 0.0377 | 2.98 |
| Bi a | 0.5441 | 0.0574 | 0.2734 | 0.0266 | 0.0308 | 0.0410 | 0.0328 | 2.59 |
| Bi a | 0.1918 | 0.2320 | 0.4791 | 0.0237 | 0.0305 | 0.0347 | 0.0296 | 2.34 |
| Bi a | 0.7166 | 0.7298 | 0.9639 | 0.0235 | 0.0279 | 0.0417 | 0.0311 | 2.45 |
| Bi a | 0.7930 | 0.7977 | 0.5354 | 0.0267 | 0.0299 | 0.0380 | 0.0315 | 2.49 |
| Bi a | 0.3613 | 0.9540 | 0.8461 | 0.0208 | 0.0284 | 0.0416 | 0.0303 | 2.39 |

| T (K) | Mean U of Cl | Mean U of Hg | Mean U of Bi |
| --- | --- | --- | --- |
| 0 | 0.0051 | 0.0025 | 0.0019 |
| 100 | 0.0163 | 0.0149 | 0.0105 |
| 200 | 0.0311 | 0.0295 | 0.0208 |
| 300 | 0.0461 | 0.0442 | 0.0311 |
| 400 | 0.0613 | 0.0589 | 0.0414 |
| 600 | 0.0917 | 0.0883 | 0.0620 |
| 900 | 0.1374 | 0.1324 | 0.0930 |

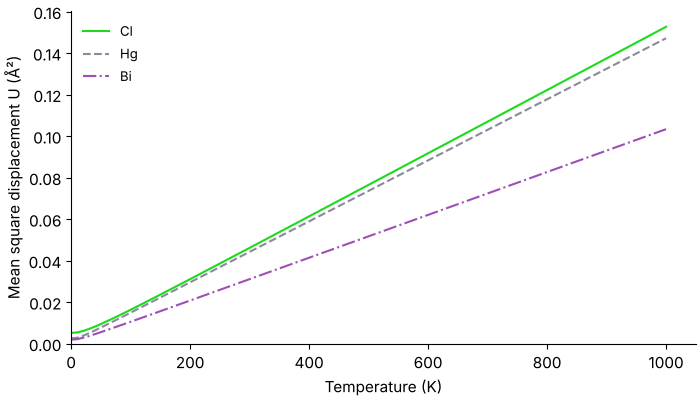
The harmonic mean square displacement along one direction in S370, averaged over directions and over each element's atoms. What remains at 0 K is zero-point motion.

### The strongest X-ray line, worked through

For 1 1 0, d = 7.4446 Å, so 2θ = 11.88° and sin θ/λ = 0.0672 per Å. Each element's sum is over its atoms in the calculated cell of 36, and holds their phases and thermal factors.

| Element | f (electrons) | Sum, real part | Imaginary part |
| --- | --- | --- | --- |
| Cl | 16.14 | 0.793 | −0.063 |
| Hg | 78.09 | −1.884 | −1.262 |
| Bi | 80.77 | −3.823 | 0.566 |

Adding f times each sum gives |F| = 446.3 electrons. The line's strength is |F|² times the number of equivalent reflections, 2, times the Lorentz and polarisation factor (1 + cos²2θ)/(sin²θ·cos θ) = 183.8. Neutrons have the same form without the factor 1 + cos²2θ.

### Lines

From 2θ = 3.1° to 70°, 379 distinct reflections reach 1% of the strongest for X-rays or for neutrons. These are the 150 strongest. Reflections that overlap are listed apart.

| h k l | d (Å) | 2θ (°) | Equivalents | X-ray F (electrons) | X-ray strength (strongest = 100) | Neutron F (fm) | Neutron strength (strongest = 100) |
| --- | --- | --- | --- | --- | --- | --- | --- |
| 1 0 0 | 10.1248 | 8.73 | 2 | 73.1 | 5.0 | 11.4 | 2.6 |
| 0 1 0 | 9.6535 | 9.15 | 2 | 21.0 | 0.4 | 16.2 | 4.7 |
| 0 1 1 | 8.5779 | 10.30 | 2 | 136.2 | 12.4 | 2.9 | 0.1 |
| 1 1 0 | 7.4446 | 11.88 | 2 | 446.3 | 100.0 | 50.3 | 27.1 |
| 1 0 −1 | 6.3647 | 13.90 | 2 | 182.6 | 12.2 | 19.9 | 3.1 |
| −1 1 1 | 5.7976 | 15.27 | 2 | 110.3 | 3.7 | 8.6 | 0.5 |
| 0 1 2 | 5.1041 | 17.36 | 2 | 195.0 | 8.8 | 23.6 | 2.8 |
| 1 2 1 | 5.0911 | 17.40 | 2 | 509.8 | 59.9 | 71.7 | 25.9 |
| 2 0 0 | 5.0624 | 17.50 | 2 | 161.4 | 5.9 | 23.9 | 2.8 |
| 1 1 −1 | 4.9337 | 17.96 | 2 | 125.9 | 3.4 | 18.8 | 1.7 |
| 1 0 2 | 4.6779 | 18.96 | 2 | 120.3 | 2.8 | 15.8 | 1.1 |
| 0 2 2 | 4.2890 | 20.69 | 2 | 288.5 | 13.4 | 18.8 | 1.3 |
| 2 −1 0 | 4.2782 | 20.75 | 2 | 149.4 | 3.6 | 20.5 | 1.5 |
| −1 2 1 | 4.2153 | 21.06 | 2 | 133.3 | 2.8 | 22.7 | 1.8 |
| 2 0 −1 | 4.1553 | 21.37 | 2 | 266.1 | 10.7 | 28.2 | 2.7 |
| −1 1 2 | 4.1341 | 21.48 | 2 | 387.0 | 22.4 | 54.5 | 9.9 |
| 1 0 −2 | 4.0307 | 22.03 | 2 | 182.5 | 4.7 | 25.8 | 2.1 |
| 2 −1 1 | 3.8989 | 22.79 | 2 | 284.5 | 10.7 | 19.0 | 1.1 |
| 2 0 2 | 3.8623 | 23.01 | 2 | 288.1 | 10.7 | 7.5 | 0.2 |
| 0 1 −2 | 3.7578 | 23.66 | 2 | 183.7 | 4.1 | 42.5 | 5.0 |
| 2 1 −1 | 3.7302 | 23.84 | 2 | 288.9 | 10.0 | 33.3 | 3.0 |
| 1 −1 2 | 3.6494 | 24.37 | 2 | 452.4 | 23.5 | 30.4 | 2.4 |
| −1 2 2 | 3.6054 | 24.67 | 2 | 296.3 | 9.8 | 74.2 | 14.1 |
| 1 1 3 | 3.5237 | 25.25 | 2 | 104.6 | 1.2 | 33.4 | 2.7 |
| 1 −2 1 | 3.5184 | 25.29 | 2 | 88.9 | 0.8 | 39.4 | 3.8 |
| 3 1 1 | 3.4886 | 25.51 | 2 | 175.6 | 3.2 | 33.3 | 2.7 |
| 0 1 3 | 3.4277 | 25.97 | 2 | 169.9 | 2.9 | 19.0 | 0.8 |
| 1 2 3 | 3.4107 | 26.11 | 2 | 179.2 | 3.2 | 38.8 | 3.5 |
| 1 1 −2 | 3.4089 | 26.12 | 2 | 182.6 | 3.3 | 26.3 | 1.6 |
| 3 0 1 | 3.3928 | 26.25 | 2 | 404.2 | 16.0 | 21.8 | 1.1 |
| 2 −2 0 | 3.3021 | 26.98 | 2 | 242.9 | 5.5 | 100.4 | 21.7 |
| 0 3 2 | 3.3005 | 26.99 | 2 | 210.7 | 4.1 | 53.5 | 6.2 |
| −2 2 1 | 3.2549 | 27.38 | 2 | 155.6 | 2.2 | 52.3 | 5.7 |
| 3 1 2 | 3.2432 | 27.48 | 2 | 94.7 | 0.8 | 54.1 | 6.1 |
| 2 1 3 | 3.2365 | 27.54 | 2 | 254.6 | 5.7 | 95.9 | 19.1 |
| 1 0 3 | 3.2179 | 27.70 | 2 | 276.4 | 6.7 | 63.8 | 8.3 |
| 0 0 3 | 3.1829 | 28.01 | 2 | 153.5 | 2.0 | 46.9 | 4.4 |
| 2 0 −2 | 3.1823 | 28.02 | 2 | 36.2 | 0.1 | 143.2 | 41.1 |
| 2 3 1 | 3.1677 | 28.15 | 2 | 244.7 | 5.1 | 117.6 | 27.5 |
| 3 −1 0 | 3.0736 | 29.03 | 2 | 303.3 | 7.3 | 82.6 | 12.8 |
| 3 0 2 | 3.0446 | 29.31 | 2 | 68.3 | 0.4 | 55.0 | 5.6 |
| 2 −2 1 | 3.0019 | 29.74 | 2 | 88.0 | 0.6 | 54.7 | 5.4 |
| 1 −3 0 | 2.9662 | 30.10 | 2 | 509.7 | 19.0 | 93.3 | 15.2 |
| −1 3 2 | 2.9259 | 30.53 | 2 | 128.8 | 1.2 | 42.8 | 3.1 |
| −2 2 2 | 2.8988 | 30.82 | 2 | 250.7 | 4.4 | 56.4 | 5.3 |
| 0 2 −2 | 2.8962 | 30.85 | 2 | 510.9 | 18.2 | 158.2 | 41.8 |
| 1 0 −3 | 2.8825 | 31.00 | 2 | 58.0 | 0.2 | 42.2 | 3.0 |
| 3 1 −1 | 2.8611 | 31.24 | 2 | 276.4 | 5.2 | 65.1 | 6.9 |
| 0 3 3 | 2.8593 | 31.26 | 2 | 557.6 | 21.0 | 247.6 | 100.0 |
| 1 −2 2 | 2.8179 | 31.73 | 2 | 171.2 | 1.9 | 61.9 | 6.1 |
| 3 1 3 | 2.7745 | 32.24 | 2 | 53.8 | 0.2 | 49.8 | 3.8 |
| 3 2 3 | 2.7687 | 32.31 | 2 | 538.9 | 18.3 | 112.1 | 19.3 |
| 0 3 −1 | 2.7538 | 32.49 | 2 | 479.8 | 14.3 | 165.9 | 41.8 |
| 0 1 −3 | 2.7342 | 32.73 | 2 | 139.4 | 1.2 | 93.7 | 13.2 |
| 3 −1 2 | 2.6523 | 33.77 | 2 | 102.9 | 0.6 | 51.2 | 3.7 |
| 1 2 4 | 2.6485 | 33.82 | 2 | 218.4 | 2.7 | 30.9 | 1.3 |
| 4 1 1 | 2.6348 | 34.00 | 2 | 492.1 | 13.7 | 169.6 | 40.1 |
| −2 3 1 | 2.6277 | 34.09 | 2 | 67.3 | 0.3 | 66.0 | 6.1 |
| 1 1 4 | 2.6240 | 34.14 | 2 | 210.9 | 2.5 | 54.6 | 4.1 |
| 3 −2 0 | 2.6228 | 34.16 | 2 | 127.8 | 0.9 | 71.3 | 7.0 |
| 3 0 3 | 2.5749 | 34.81 | 2 | 71.5 | 0.3 | 55.4 | 4.1 |
| 2 2 4 | 2.5727 | 34.84 | 2 | 121.1 | 0.8 | 71.1 | 6.7 |
| 4 0 1 | 2.5718 | 34.86 | 2 | 190.5 | 1.9 | 46.7 | 2.9 |
| 1 1 −3 | 2.5569 | 35.07 | 2 | 357.7 | 6.7 | 96.6 | 12.3 |
| 4 1 2 | 2.5567 | 35.07 | 2 | 177.5 | 1.7 | 58.4 | 4.5 |
| 0 1 4 | 2.5501 | 35.16 | 2 | 245.8 | 3.2 | 32.0 | 1.3 |
| 2 −1 3 | 2.5492 | 35.18 | 2 | 141.6 | 1.0 | 52.5 | 3.6 |
| 3 2 −1 | 2.5389 | 35.32 | 2 | 281.4 | 4.1 | 65.3 | 5.5 |
| 4 0 0 | 2.5312 | 35.43 | 2 | 145.1 | 1.1 | 77.8 | 7.8 |
| 4 1 0 | 2.5234 | 35.55 | 2 | 139.4 | 1.0 | 46.1 | 2.7 |
| −3 1 2 | 2.5215 | 35.58 | 2 | 273.4 | 3.8 | 72.2 | 6.7 |
| 4 2 2 | 2.5063 | 35.80 | 2 | 374.2 | 7.1 | 115.7 | 17.0 |
| 1 4 3 | 2.4907 | 36.03 | 2 | 395.9 | 7.8 | 58.5 | 4.3 |
| −2 2 3 | 2.4577 | 36.53 | 2 | 259.9 | 3.3 | 47.2 | 2.7 |
| 1 4 0 | 2.4135 | 37.22 | 2 | 123.7 | 0.7 | 53.0 | 3.3 |
| 0 4 0 | 2.4134 | 37.23 | 2 | 294.5 | 4.0 | 86.4 | 8.8 |
| 0 0 4 | 2.3872 | 37.65 | 2 | 273.6 | 3.4 | 94.5 | 10.3 |
| −1 4 2 | 2.3692 | 37.95 | 2 | 232.2 | 2.4 | 57.5 | 3.8 |
| 3 2 4 | 2.3628 | 38.05 | 2 | 148.5 | 1.0 | 67.7 | 5.2 |
| −1 1 4 | 2.3451 | 38.35 | 2 | 292.1 | 3.7 | 65.3 | 4.8 |
| 4 3 2 | 2.3133 | 38.90 | 2 | 126.2 | 0.7 | 48.9 | 2.6 |
| 4 3 1 | 2.2696 | 39.68 | 2 | 215.6 | 1.9 | 51.1 | 2.7 |
| 3 −2 2 | 2.2480 | 40.08 | 2 | 154.7 | 0.9 | 50.4 | 2.6 |
| 1 −3 2 | 2.2459 | 40.12 | 2 | 107.2 | 0.4 | 55.4 | 3.2 |
| 4 3 3 | 2.2276 | 40.46 | 2 | 256.9 | 2.5 | 56.9 | 3.3 |
| −3 3 1 | 2.2092 | 40.81 | 2 | 264.6 | 2.6 | 62.7 | 3.9 |
| 1 4 −1 | 2.1367 | 42.26 | 2 | 351.6 | 4.3 | 61.6 | 3.6 |
| 4 3 0 | 2.1160 | 42.70 | 2 | 331.5 | 3.7 | 90.5 | 7.6 |
| −4 2 1 | 2.0890 | 43.28 | 2 | 284.4 | 2.7 | 70.1 | 4.4 |
| 2 3 −2 | 2.0883 | 43.29 | 2 | 230.0 | 1.7 | 65.3 | 3.8 |
| 2 5 3 | 2.0577 | 43.97 | 2 | 368.3 | 4.3 | 92.3 | 7.5 |
| 0 5 1 | 2.0468 | 44.21 | 2 | 470.2 | 7.0 | 128.3 | 14.3 |
| 5 0 0 | 2.0250 | 44.72 | 2 | 299.8 | 2.8 | 72.5 | 4.5 |
| 0 1 5 | 2.0229 | 44.77 | 2 | 302.3 | 2.8 | 109.7 | 10.2 |
| 0 3 5 | 2.0034 | 45.22 | 2 | 282.1 | 2.4 | 60.3 | 3.0 |
| 4 −1 3 | 1.9919 | 45.50 | 2 | 548.5 | 8.9 | 180.5 | 26.9 |
| 3 3 5 | 1.9783 | 45.83 | 2 | 179.7 | 0.9 | 66.5 | 3.6 |
| 3 −2 3 | 1.9724 | 45.98 | 2 | 321.4 | 3.0 | 59.7 | 2.9 |
| 3 5 2 | 1.9671 | 46.11 | 2 | 380.2 | 4.1 | 84.4 | 5.8 |
| −4 2 2 | 1.9548 | 46.41 | 2 | 321.9 | 2.9 | 115.8 | 10.7 |
| 4 −2 2 | 1.9495 | 46.55 | 2 | 205.3 | 1.2 | 75.1 | 4.5 |
| 1 0 5 | 1.9458 | 46.64 | 2 | 251.3 | 1.8 | 60.8 | 2.9 |
| 4 0 4 | 1.9312 | 47.02 | 2 | 147.4 | 0.6 | 57.7 | 2.6 |
| 5 3 3 | 1.9242 | 47.20 | 2 | 103.7 | 0.3 | 60.0 | 2.8 |
| 4 4 4 | 1.9208 | 47.28 | 2 | 502.3 | 6.8 | 163.0 | 20.6 |
| 4 3 −1 | 1.9087 | 47.60 | 2 | 309.9 | 2.6 | 136.3 | 14.2 |
| 3 −3 2 | 1.9066 | 47.66 | 2 | 347.2 | 3.2 | 55.7 | 2.4 |
| 4 2 −2 | 1.8651 | 48.79 | 2 | 187.2 | 0.9 | 65.3 | 3.1 |
| 4 4 0 | 1.8612 | 48.90 | 2 | 204.6 | 1.0 | 84.3 | 5.2 |
| −4 1 3 | 1.8302 | 49.78 | 2 | 230.1 | 1.3 | 63.3 | 2.8 |
| 4 0 −3 | 1.8186 | 50.12 | 2 | 161.0 | 0.6 | 64.1 | 2.9 |
| 5 1 4 | 1.8073 | 50.46 | 2 | 335.2 | 2.6 | 65.5 | 3.0 |
| 5 −2 0 | 1.7925 | 50.90 | 2 | 126.9 | 0.4 | 73.3 | 3.7 |
| 2 4 −2 | 1.7796 | 51.30 | 2 | 46.2 | 0.0 | 68.0 | 3.1 |
| 2 3 −3 | 1.7778 | 51.35 | 2 | 66.9 | 0.1 | 80.7 | 4.4 |
| 2 2 6 | 1.7619 | 51.85 | 2 | 193.5 | 0.8 | 67.5 | 3.0 |
| −5 2 1 | 1.7520 | 52.17 | 2 | 234.7 | 1.2 | 64.2 | 2.7 |
| −3 4 3 | 1.7517 | 52.17 | 2 | 224.6 | 1.1 | 68.2 | 3.1 |
| 6 1 2 | 1.7478 | 52.30 | 2 | 181.3 | 0.7 | 63.2 | 2.6 |
| 0 6 2 | 1.7332 | 52.77 | 2 | 138.5 | 0.4 | 117.7 | 8.9 |
| 6 2 1 | 1.7258 | 53.02 | 2 | 228.6 | 1.1 | 65.5 | 2.7 |
| 0 5 5 | 1.7156 | 53.36 | 2 | 25.1 | 0.0 | 70.9 | 3.2 |
| 5 0 4 | 1.7148 | 53.39 | 2 | 133.4 | 0.4 | 81.9 | 4.2 |
| 0 2 6 | 1.7138 | 53.42 | 2 | 177.6 | 0.6 | 106.8 | 7.2 |
| 3 −3 3 | 1.7091 | 53.58 | 2 | 11.3 | 0.0 | 67.5 | 2.9 |
| 2 4 6 | 1.7054 | 53.71 | 2 | 66.0 | 0.1 | 76.5 | 3.7 |
| 2 6 4 | 1.7020 | 53.82 | 2 | 121.1 | 0.3 | 79.3 | 3.9 |
| 0 3 6 | 1.7014 | 53.84 | 2 | 224.7 | 1.0 | 79.7 | 4.0 |
| −4 3 3 | 1.6777 | 54.66 | 2 | 219.9 | 0.9 | 98.7 | 5.9 |
| 4 −4 0 | 1.6510 | 55.62 | 2 | 295.8 | 1.6 | 111.5 | 7.4 |
| 4 5 5 | 1.6491 | 55.69 | 2 | 93.1 | 0.2 | 92.4 | 5.0 |
| 2 −5 1 | 1.6324 | 56.31 | 2 | 59.8 | 0.1 | 70.3 | 2.9 |
| 5 2 −2 | 1.6258 | 56.56 | 2 | 233.7 | 1.0 | 92.4 | 4.9 |
| −1 2 6 | 1.6246 | 56.61 | 2 | 165.9 | 0.5 | 68.9 | 2.7 |
| 4 2 6 | 1.6182 | 56.85 | 2 | 318.9 | 1.8 | 140.8 | 11.3 |
| 2 0 6 | 1.6090 | 57.21 | 2 | 77.7 | 0.1 | 73.9 | 3.1 |
| 5 −3 1 | 1.5961 | 57.71 | 2 | 179.3 | 0.6 | 69.9 | 2.7 |
| 0 0 6 | 1.5915 | 57.90 | 2 | 215.6 | 0.8 | 71.8 | 2.9 |
| 4 0 −4 | 1.5912 | 57.91 | 2 | 343.4 | 2.0 | 115.7 | 7.4 |
| 2 6 0 | 1.5891 | 57.99 | 2 | 85.3 | 0.1 | 83.5 | 3.9 |
| 4 6 2 | 1.5838 | 58.20 | 2 | 364.2 | 2.2 | 141.1 | 11.0 |
| 5 5 1 | 1.5778 | 58.45 | 2 | 267.0 | 1.2 | 98.6 | 5.3 |
| 3 0 6 | 1.5593 | 59.21 | 2 | 69.1 | 0.1 | 74.8 | 3.0 |
| −4 5 1 | 1.4753 | 62.95 | 2 | 110.1 | 0.2 | 73.7 | 2.7 |
| −1 6 5 | 1.4720 | 63.11 | 2 | 251.5 | 0.9 | 75.1 | 2.8 |
| 0 4 −4 | 1.4481 | 64.27 | 2 | 245.6 | 0.8 | 95.6 | 4.3 |
| 0 5 −3 | 1.4306 | 65.15 | 2 | 213.4 | 0.6 | 99.4 | 4.6 |
| 0 6 6 | 1.4297 | 65.20 | 2 | 248.4 | 0.8 | 121.9 | 6.9 |
| 4 7 3 | 1.4222 | 65.59 | 2 | 195.0 | 0.5 | 91.9 | 3.9 |
| 1 −6 2 | 1.3559 | 69.24 | 2 | 131.5 | 0.2 | 79.9 | 2.7 |

## Limits

As a test, six supercells were drawn from the harmonic phonons' own distribution of displacements, with zero-point motion. This is the rms force that the harmonic constants miss in them, as a share of the whole, at the first of 100, 300 and 600 K where it passes 40%. The test's supercell is smaller than the phonons', and has harmonic constants of its own. A large share need not shift an element's mean frequency much.

| T (K) | All atoms of S370 | Cl | Hg | Bi |
| --- | --- | --- | --- | --- |
| 300 | 57% | 61% | 42% | 43% |

Texture, absorption, anomalous scattering and diffuse scattering are left out. The neutron pattern is the nuclei's alone, with no magnetic lines. Neutrons are strongly absorbed by natural Hg, and that absorption is left out. With the force constants interpolated between the supercell's own wave vectors, S370 has imaginary modes down to 0.18i THz, which are left out of any sum that meets them. At q = (1/5, 1/10, 1/10) in the conventional cell's reciprocal axes, interpolation gives 0.18i THz, and a supercell that holds that wave vector gives 0.17 THz. So that mode is an artefact of the interpolation. In S370 57% of the rms force at 300 K isn't harmonic, so its values at that temperature and above are rough. No separate long-range electric term is added to the phonons, so the splitting of longitudinal from transverse optical modes is missing at Γ and rough near it.
